# The orderings of BeXe5Cl12 on framework F2

The nominal charges in BeXe5Cl12 are Be +2, Xe +2 and Cl -1. This lists ways in which its elements can be arranged on one framework, each relaxed, atoms and cell together. These energies come from a learned interatomic potential, not from DFT, and are for static structures at zero pressure.

Framework F2 was taken from state S3843. In its cell of 36 atoms, Be and Xe share sites, which gives 66 arrangements. With the shared sites taken as alike it has space group P1, and 1 symmetry operations map the cell on itself. Symmetry leaves 66 distinct ones, and all were relaxed. In 61 the atoms left the framework as they relaxed.

The mean cell, in Å and degrees: a 10.229, b 9.990, c 13.806, α 93.1, β 68.7, γ 93.6
Its other atoms, in fractional coordinates:
Cl 0.941 0.730 0.457
Cl 0.354 0.845 0.827
Cl 0.581 0.248 0.825
Cl 0.403 0.491 0.983
Cl 0.903 0.280 0.920
Cl 0.233 0.503 0.301
Cl 0.205 0.388 0.827
Cl 0.681 0.032 0.293
Cl 0.619 0.267 0.168
Cl 0.683 0.945 0.012
Cl 0.331 0.204 0.559
Cl 0.693 0.966 0.636
Cl 0.468 0.228 0.114
Cl 0.054 0.447 0.644
Cl 0.004 0.796 0.186
Cl 0.326 0.405 0.374
Cl 0.352 0.764 0.467
Cl 0.686 0.577 0.783
Cl 0.028 0.946 0.646
Cl 0.675 0.671 0.185
Cl 0.730 0.893 0.367
Cl 0.394 0.467 0.742
Cl 0.169 0.711 0.084
Cl 0.360 0.727 0.602
The shared sites:
1 0.550 0.578 0.087
2 0.556 0.434 0.842
3 0.176 0.113 0.033
4 0.512 0.087 0.600
5 0.522 0.897 0.916
6 0.980 0.703 0.887
7 0.940 0.411 0.185
8 0.988 0.589 0.557
9 0.321 0.917 0.262
10 0.961 0.113 0.781
11 0.646 0.471 0.466
12 0.985 0.178 0.420

Each line gives the elements on the shared sites in that order, the space group before relaxing if it isn't P1, the number of arrangements that symmetry makes the same as this one, the relaxed volume in Å³/atom, and the energy in meV per atom above the lowest state of BeXe5Cl12 that the search found. 

Xe Xe Be Xe Xe Be Xe Xe Xe Xe Xe Xe, ×1, 37.98, +225.7, left the framework
Xe Xe Xe Xe Xe Xe Xe Be Xe Xe Xe Be, ×1, 36.61, +199.7, left the framework
Be Be Xe Xe Xe Xe Xe Xe Xe Xe Xe Xe, ×1, 35.91, +197.6
Xe Xe Be Xe Xe Xe Xe Xe Be Xe Xe Xe, ×1, 36.86, +228.1, left the framework
Be Xe Xe Xe Be Xe Xe Xe Xe Xe Xe Xe, ×1, 36.12, +175.2, left the framework
Be Xe Xe Xe Xe Xe Be Xe Xe Xe Xe Xe, ×1, 35.97, +216.7, left the framework
Xe Xe Xe Xe Xe Be Be Xe Xe Xe Xe Xe, ×1, 36.96, +256.8, left the framework
Xe Xe Xe Xe Xe Xe Xe Xe Xe Xe Be Be, ×1, 38.14, +235.3, left the framework
Xe Xe Xe Xe Be Be Xe Xe Xe Xe Xe Xe, ×1, 38.53, +440.8, left the framework
Xe Be Xe Xe Xe Be Xe Xe Xe Xe Xe Xe, ×1, 35.85, +186.1, left the framework
Xe Xe Xe Be Xe Xe Xe Xe Xe Xe Xe Be, ×1, 38.05, +442.3, left the framework
Xe Be Xe Xe Xe Xe Xe Xe Be Xe Xe Xe, ×1, 38.42, +192.1, left the framework
Be Xe Be Xe Xe Xe Xe Xe Xe Xe Xe Xe, ×1, 34.93, +224.5, left the framework
Xe Xe Xe Xe Be Xe Xe Xe Be Xe Xe Xe, ×1, 36.96, +256.2, left the framework
Xe Xe Xe Xe Xe Xe Xe Xe Xe Be Xe Be, ×1, 37.96, +441.3, left the framework
Xe Xe Xe Xe Xe Xe Be Xe Be Xe Xe Xe, ×1, 35.84, +295.4, left the framework
Xe Be Xe Xe Be Xe Xe Xe Xe Xe Xe Xe, ×1, 35.71, +175.4, left the framework
Xe Xe Xe Be Xe Xe Xe Xe Xe Xe Be Xe, ×1, 39.05, +211.9, left the framework
Xe Be Xe Xe Xe Xe Be Xe Xe Xe Xe Xe, ×1, 36.52, +247.4, left the framework
Xe Xe Xe Xe Be Xe Be Xe Xe Xe Xe Xe, ×1, 38.41, +169.9, left the framework
Xe Xe Xe Xe Xe Be Xe Xe Be Xe Xe Xe, ×1, 37.79, +264.3, left the framework
Xe Xe Xe Xe Xe Xe Xe Xe Xe Be Be Xe, ×1, 38.64, +277.5, left the framework
Xe Xe Xe Be Xe Xe Xe Xe Xe Be Xe Xe, ×1, 37.02, +192.6, left the framework
Xe Be Be Xe Xe Xe Xe Xe Xe Xe Xe Xe, ×1, 35.32, +198.6, left the framework
Xe Xe Xe Be Xe Xe Xe Be Xe Xe Xe Xe, ×1, 36.56, +196.0, left the framework
Xe Xe Xe Xe Xe Xe Xe Be Xe Xe Be Xe, ×1, 36.45, +302.2, left the framework
Xe Xe Be Xe Xe Xe Be Xe Xe Xe Xe Xe, ×1, 37.59, +407.9, left the framework
Xe Xe Be Xe Be Xe Xe Xe Xe Xe Xe Xe, ×1, 37.24, +199.2, left the framework
Be Xe Xe Xe Xe Xe Xe Xe Be Xe Xe Xe, ×1, 36.84, +267.9, left the framework
Be Xe Xe Xe Xe Be Xe Xe Xe Xe Xe Xe, ×1, 36.70, +207.5, left the framework
Xe Xe Xe Xe Xe Xe Xe Be Xe Be Xe Xe, ×1, 37.38, +195.2, left the framework
Xe Xe Xe Xe Be Xe Xe Xe Xe Be Xe Xe, ×1, 37.44, +184.0, left the framework
Xe Xe Xe Xe Xe Xe Xe Xe Be Xe Xe Be, ×1, 36.88, +219.8, left the framework
Xe Xe Xe Xe Xe Xe Be Xe Xe Be Xe Xe, ×1, 37.31, +270.2, left the framework
Xe Be Xe Xe Xe Xe Xe Xe Xe Be Xe Xe, ×1, 36.67, +190.3, left the framework
Xe Xe Xe Be Xe Xe Be Xe Xe Xe Xe Xe, ×1, 37.90, +273.2, left the framework
Xe Be Xe Xe Xe Xe Xe Xe Xe Xe Be Xe, ×1, 37.73, +247.8, left the framework
Xe Xe Xe Be Be Xe Xe Xe Xe Xe Xe Xe, ×1, 37.59, +179.6, left the framework
Xe Xe Xe Xe Be Xe Xe Xe Xe Xe Be Xe, ×1, 38.86, +273.0, left the framework
Xe Be Xe Be Xe Xe Xe Xe Xe Xe Xe Xe, ×1, 36.74, +190.8, left the framework
Xe Xe Xe Xe Xe Be Xe Xe Xe Xe Xe Be, ×1, 37.79, +441.5, left the framework
Xe Xe Xe Xe Xe Xe Be Xe Xe Xe Be Xe, ×1, 36.55, +394.5, left the framework
Xe Xe Be Xe Xe Xe Xe Be Xe Xe Xe Xe, ×1, 37.15, +203.3, left the framework
Be Xe Xe Xe Xe Xe Xe Xe Xe Xe Xe Be, ×1, 37.40, +449.8
Xe Xe Be Xe Xe Xe Xe Xe Xe Be Xe Xe, ×1, 36.51, +204.2, left the framework
Xe Be Xe Xe Xe Xe Xe Be Xe Xe Xe Xe, ×1, 35.57, +189.1
Xe Xe Be Be Xe Xe Xe Xe Xe Xe Xe Xe, ×1, 36.63, +188.0, left the framework
Xe Xe Xe Xe Xe Xe Be Be Xe Xe Xe Xe, ×1, 36.88, +264.2, left the framework
Xe Xe Be Xe Xe Xe Xe Xe Xe Xe Be Xe, ×1, 36.91, +316.8, left the framework
Xe Xe Xe Xe Be Xe Xe Be Xe Xe Xe Xe, ×1, 36.91, +186.3, left the framework
Be Xe Xe Be Xe Xe Xe Xe Xe Xe Xe Xe, ×1, 36.51, +198.3, left the framework
Xe Xe Xe Xe Xe Xe Xe Be Be Xe Xe Xe, ×1, 35.20, +258.1, left the framework
Be Xe Xe Xe Xe Xe Xe Xe Xe Xe Be Xe, ×1, 36.59, +314.1, left the framework
Xe Xe Be Xe Xe Xe Xe Xe Xe Xe Xe Be, ×1, 38.83, +317.5, left the framework
Xe Xe Xe Xe Xe Be Xe Be Xe Xe Xe Xe, ×1, 37.41, +203.8, left the framework
Be Xe Xe Xe Xe Xe Xe Xe Xe Be Xe Xe, ×1, 36.19, +198.8, left the framework
Xe Xe Xe Be Xe Xe Xe Xe Be Xe Xe Xe, ×1, 37.89, +146.3, left the framework
Xe Xe Xe Xe Xe Be Xe Xe Xe Be Xe Xe, ×1, 37.76, +180.2, left the framework
Be Xe Xe Xe Xe Xe Xe Be Xe Xe Xe Xe, ×1, 36.10, +195.5
Xe Xe Xe Xe Xe Xe Xe Xe Be Xe Be Xe, ×1, 41.39, +232.6, left the framework
Xe Xe Xe Xe Xe Xe Be Xe Xe Xe Xe Be, ×1, 38.68, +464.8, left the framework
Xe Xe Xe Xe Xe Be Xe Xe Xe Xe Be Xe, ×1, 38.94, +213.3, left the framework
Xe Xe Xe Xe Xe Xe Xe Xe Be Be Xe Xe, ×1, 36.99, +224.3, left the framework
Xe Xe Xe Xe Be Xe Xe Xe Xe Xe Xe Be, ×1, 41.62, +214.1, left the framework
Xe Be Xe Xe Xe Xe Xe Xe Xe Xe Xe Be, ×1, 36.84, +437.1
Xe Xe Xe Be Xe Be Xe Xe Xe Xe Xe Xe, ×1, 37.17, +201.1, left the framework

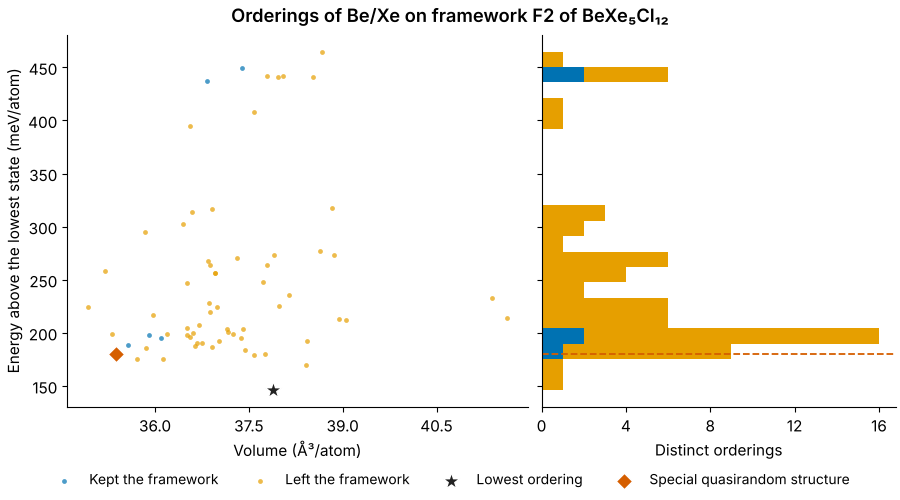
The 66 distinct orderings of Be/Xe in the 36-atom cell of framework F2 lie from +146.3 to +464.8 meV/atom once relaxed. The special quasirandom structure lies at +180.4. The mean over all arrangements is +251.4. In 61 the atoms left the framework.
